# Powder patterns and thermal motion: CsNa5O3, polymorph S1

DFT here is VASP in r²SCAN+rVV10.

The nominal charges in CsNa5O3 are Cs +1, Na +1 and O -2.

The phonons here are calculated in the learned interatomic potential that was used for the structure search.

A powder pattern is how a laboratory would recognise the phase. The lines' places follow from the cell by Bragg's law, λ = 2d sin θ, and their strengths from the structure factor F = Σ f·exp(−2π² g·U·g)·exp(2πi g·r), summed over the atoms. Here g is the reciprocal vector of length 1/d, r an atom's place, U its tensor of mean square displacements, and f its scattering strength. For X-rays f starts at the atomic number and falls with sin θ/λ, and for neutrons it's a fixed length, which doesn't grow with the atomic number. Both come from standard tables for neutral, natural atoms. The wavelength is set to λ = 1.5406 Å (copper Kα₁) throughout.

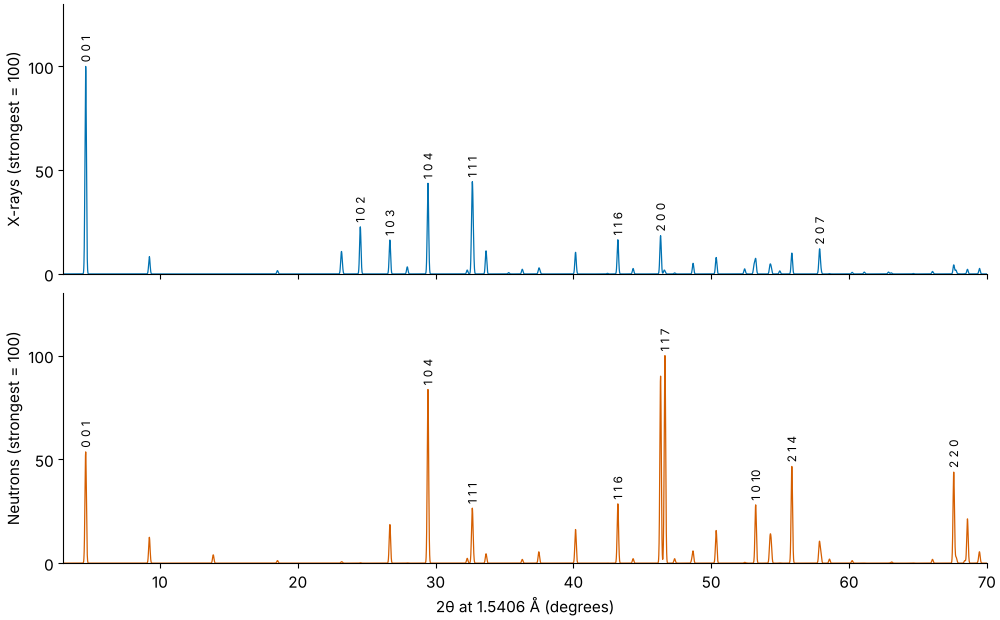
The calculated powder pattern of S1, for X-rays (top) and neutrons (bottom). Lines are given a full width of 0.12°, and some strong peaks are labelled, in the conventional cell of S1, by the reflection that adds the most at their top.

## Polymorph S1

DFT's static cell, in P4/nmm, has a = 3.877, b = 3.877 and c = 18.984 Å, with α = 90.0°, β = 90.0° and γ = 90.0°. The thermal strain comes from the learned potential's phonons in twelve strained cells. To first order it is the elastic compliance times Σ E·γ/V, where E is a mode's energy with its zero-point part, γ its Grüneisen tensor and V the volume. At 300 K that gives 1.02%, 1.02% and 0.81% along a, b and c. The cell then has a = 3.917, b = 3.917 and c = 19.138 Å, with α = 90.0°, β = 90.0° and γ = 90.0°, which is 2.9% larger in volume. The fractional coordinates are left as DFT's.

### Thermal motion

An atom of mass m has U = Σ E·e·e*/(m·ω²), averaged over the mesh's wave vectors and summed over the branches, where E is a mode's energy with its zero-point part and e the atom's part of its eigenvector. These come from the learned potential's harmonic phonons, on a mesh of 16×16×4. A finite mesh misses a little of the longest waves' motion. At 300 K the distinct sites have the following, in Å², with B = 8π²U for the mean.

| Element and Wyckoff letter | x | y | z | Least U | Middle | Greatest | Mean U | B |
| --- | --- | --- | --- | --- | --- | --- | --- | --- |
| O c | 0.0000 | 0.5000 | 0.9281 | 0.0086 | 0.0086 | 0.0096 | 0.0089 | 0.71 |
| O c | 0.0000 | 0.5000 | 0.6431 | 0.0123 | 0.0123 | 0.0134 | 0.0126 | 1.00 |
| O c | 0.5000 | 0.0000 | 0.7842 | 0.0087 | 0.0087 | 0.0104 | 0.0093 | 0.73 |
| Na f | 0.5000 | 0.5000 | 0.8562 | 0.0120 | 0.0120 | 0.0130 | 0.0123 | 0.97 |
| Na a | 0.5000 | 0.5000 | 0.0000 | 0.0119 | 0.0119 | 0.0128 | 0.0122 | 0.96 |
| Na f | 0.5000 | 0.5000 | 0.7134 | 0.0108 | 0.0127 | 0.0138 | 0.0125 | 0.98 |
| Cs c | 0.5000 | 0.0000 | 0.5737 | 0.0124 | 0.0253 | 0.0253 | 0.0210 | 1.66 |

| T (K) | Mean U of O | Mean U of Na | Mean U of Cs |
| --- | --- | --- | --- |
| 0 | 0.0041 | 0.0040 | 0.0023 |
| 100 | 0.0052 | 0.0054 | 0.0073 |
| 200 | 0.0075 | 0.0087 | 0.0141 |
| 300 | 0.0103 | 0.0123 | 0.0210 |
| 400 | 0.0132 | 0.0161 | 0.0279 |
| 600 | 0.0194 | 0.0238 | 0.0418 |
| 900 | 0.0287 | 0.0355 | 0.0627 |

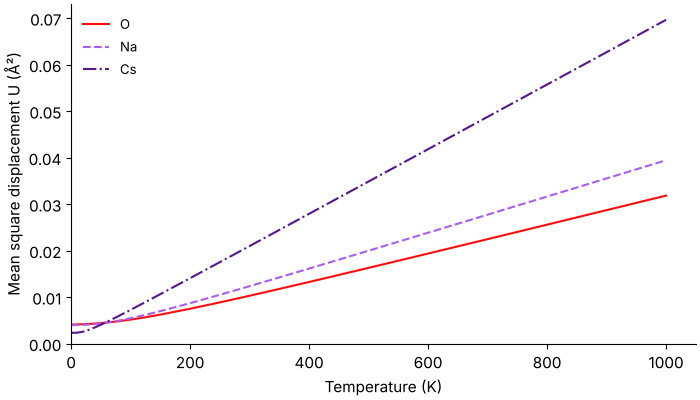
The harmonic mean square displacement along one direction in S1, averaged over directions and over each element's atoms. What remains at 0 K is zero-point motion.

### The strongest X-ray line, worked through

For 0 0 1, d = 19.1381 Å, so 2θ = 4.61° and sin θ/λ = 0.0261 per Å. Each element's sum is over its atoms in the calculated cell of 18, and holds their phases and thermal factors.

| Element | f (electrons) | Sum, real part | Imaginary part |
| --- | --- | --- | --- |
| O | 7.94 | 0.982 | 0.000 |
| Na | 10.87 | 3.560 | 0.000 |
| Cs | 54.56 | −1.788 | 0.000 |

Adding f times each sum gives |F| = 51.1 electrons. The line's strength is |F|² times the number of equivalent reflections, 2, times the Lorentz and polarisation factor (1 + cos²2θ)/(sin²θ·cos θ) = 1231.5. Neutrons have the same form without the factor 1 + cos²2θ.

### Lines

From 2θ = 3.1° to 70°, 48 distinct reflections reach 1% of the strongest for X-rays or for neutrons. Reflections that overlap are listed apart.

| h k l | d (Å) | 2θ (°) | Equivalents | X-ray F (electrons) | X-ray strength (strongest = 100) | Neutron F (fm) | Neutron strength (strongest = 100) |
| --- | --- | --- | --- | --- | --- | --- | --- |
| 0 0 1 | 19.1381 | 4.61 | 2 | 51.1 | 100.0 | 8.9 | 54.3 |
| 0 0 2 | 9.5690 | 9.23 | 2 | 29.6 | 8.3 | 8.6 | 12.6 |
| 0 0 3 | 6.3794 | 13.87 | 2 | 1.8 | 0.0 | 7.3 | 4.0 |
| 0 0 4 | 4.7845 | 18.53 | 2 | 26.2 | 1.6 | 5.4 | 1.3 |
| 1 0 1 | 3.8370 | 23.16 | 8 | 38.8 | 8.7 | 1.9 | 0.4 |
| 0 0 5 | 3.8276 | 23.22 | 2 | 48.8 | 3.4 | 3.8 | 0.4 |
| 1 0 2 | 3.6247 | 24.54 | 8 | 66.3 | 22.7 | 1.5 | 0.2 |
| 1 0 3 | 3.3377 | 26.69 | 8 | 61.5 | 16.4 | 14.9 | 18.9 |
| 0 0 6 | 3.1897 | 27.95 | 2 | 58.9 | 3.4 | 2.6 | 0.1 |
| 1 0 4 | 3.0306 | 29.45 | 8 | 111.6 | 43.7 | 34.6 | 84.7 |
| 1 1 0 | 2.7694 | 32.30 | 4 | 36.1 | 1.9 | 8.9 | 2.3 |
| 1 1 1 | 2.7408 | 32.65 | 8 | 99.4 | 27.8 | 16.0 | 14.9 |
| 1 0 5 | 2.7374 | 32.69 | 8 | 70.8 | 14.0 | 15.2 | 13.3 |
| 0 0 7 | 2.7340 | 32.73 | 2 | 135.1 | 12.7 | 11.7 | 2.0 |
| 1 1 2 | 2.6602 | 33.66 | 8 | 65.1 | 11.1 | 9.1 | 4.6 |
| 1 0 6 | 2.4732 | 36.29 | 8 | 31.8 | 2.3 | 6.2 | 1.8 |
| 1 1 4 | 2.3968 | 37.49 | 8 | 34.1 | 2.4 | 11.1 | 5.5 |
| 0 0 8 | 2.3923 | 37.57 | 2 | 49.0 | 1.2 | 2.3 | 0.1 |
| 1 1 5 | 2.2437 | 40.16 | 8 | 76.1 | 10.3 | 20.3 | 16.3 |
| 1 1 6 | 2.0912 | 43.23 | 8 | 104.5 | 16.5 | 28.8 | 28.9 |
| 1 0 8 | 2.0415 | 44.33 | 8 | 42.9 | 2.6 | 8.1 | 2.2 |
| 2 0 0 | 1.9583 | 46.33 | 4 | 168.9 | 18.4 | 76.8 | 91.3 |
| 2 0 1 | 1.9481 | 46.58 | 8 | 33.6 | 1.4 | 9.2 | 2.6 |
| 1 1 7 | 1.9456 | 46.65 | 8 | 24.4 | 0.8 | 57.1 | 100.0 |
| 2 0 2 | 1.9185 | 47.35 | 8 | 20.0 | 0.5 | 8.5 | 2.2 |
| 2 0 3 | 1.8720 | 48.60 | 8 | 1.9 | 0.0 | 6.9 | 1.4 |
| 1 0 9 | 1.8688 | 48.69 | 8 | 66.6 | 5.1 | 14.1 | 5.7 |
| 1 1 8 | 1.8104 | 50.36 | 8 | 85.2 | 7.8 | 24.1 | 15.6 |
| 2 1 1 | 1.7442 | 52.42 | 16 | 27.6 | 1.5 | 1.7 | 0.1 |
| 2 0 5 | 1.7433 | 52.44 | 8 | 33.0 | 1.1 | 3.2 | 0.3 |
| 2 1 2 | 1.7229 | 53.12 | 16 | 47.5 | 4.3 | 1.0 | 0.0 |
| 1 0 10 | 1.7195 | 53.23 | 8 | 86.9 | 7.1 | 34.0 | 28.4 |
| 2 1 3 | 1.6890 | 54.27 | 16 | 46.1 | 3.8 | 15.0 | 10.7 |
| 1 1 9 | 1.6866 | 54.35 | 8 | 55.8 | 2.8 | 19.7 | 9.2 |
| 2 0 6 | 1.6688 | 54.98 | 8 | 40.8 | 1.5 | 2.1 | 0.1 |
| 2 1 4 | 1.6448 | 55.85 | 16 | 77.2 | 10.1 | 32.2 | 47.2 |
| 2 1 5 | 1.5927 | 57.85 | 16 | 50.5 | 4.0 | 13.7 | 8.1 |
| 2 0 7 | 1.5920 | 57.87 | 8 | 101.8 | 8.1 | 10.0 | 2.2 |
| 1 0 11 | 1.5900 | 57.95 | 8 | 46.2 | 1.7 | 13.8 | 4.1 |
| 1 1 10 | 1.5744 | 58.58 | 8 | 14.9 | 0.2 | 9.7 | 2.0 |
| 2 1 6 | 1.5353 | 60.23 | 16 | 23.1 | 0.8 | 5.5 | 1.2 |
| 2 1 8 | 1.4132 | 66.06 | 16 | 32.2 | 1.2 | 7.2 | 1.8 |
| 2 2 0 | 1.3847 | 67.60 | 4 | 125.2 | 4.3 | 71.9 | 44.4 |
| 1 1 12 | 1.3820 | 67.75 | 8 | 54.1 | 1.6 | 10.1 | 1.8 |
| 2 2 1 | 1.3811 | 67.80 | 8 | 26.1 | 0.4 | 9.4 | 1.5 |
| 2 2 2 | 1.3704 | 68.40 | 8 | 15.8 | 0.1 | 8.4 | 1.2 |
| 0 0 14 | 1.3670 | 68.60 | 2 | 128.8 | 2.2 | 71.6 | 21.6 |
| 2 1 9 | 1.3519 | 69.47 | 16 | 50.5 | 2.7 | 12.7 | 5.3 |

## Limits

As a test, six supercells were drawn from the harmonic phonons' own distribution of displacements, with zero-point motion. This is the rms force that the harmonic constants miss in them, as a share of the whole, at the first of 100, 300 and 600 K where it passes 40%. The test's supercell is smaller than the phonons', and has harmonic constants of its own. A large share need not shift an element's mean frequency much.

| T (K) | All atoms of S1 | O | Na | Cs |
| --- | --- | --- | --- | --- |
| 600 | 43% | 45% | 41% | 50% |

Texture, absorption, anomalous scattering and diffuse scattering are left out. In S1 43% of the rms force at 600 K isn't harmonic, so its values at that temperature and above are rough. No separate long-range electric term is added to the phonons, so the splitting of longitudinal from transverse optical modes is missing at Γ and rough near it.


Relaxed in the learned potential, S1 has the same structure as S18, with no atom over 0.01 Å from its counterpart. So the thermal
  motion and expansion here are that one structure's, and can't tell those polymorphs apart.